# Isotope shifts of the vibrations: In4TeCl16, polymorph S8

The nominal charges in In4TeCl16 are In +3, Te +4 and Cl -1.

The modes are from r²SCAN+rVV10, in our DFT code.

Changing an isotope changes the masses and leaves the force constants alone, so the shifts show which atoms each line belongs to. The dynamical matrix was built again from the force constants that were calculated for the vibrations at Γ, with each of the elements below in turn given another mass, and modes were paired by the overlap of their eigenvectors. A star marks a pair whose squared overlap is under 0.7, where the new mass mixes neighbouring modes and the shift means little. The masses are physical constants.

| Element | Usual mass (amu) | Substituted mass (amu) |
| --- | --- | --- |
| Cl | 35.450 | 36.966 |
| Te | 127.600 | 129.906 |

| cm⁻¹ | Symmetry | Cl's share (%), and shift with ³⁷Cl (cm⁻¹) | Te's share (%), and shift with ¹³⁰Te (cm⁻¹) |
| --- | --- | --- | --- |
| 16.7 | A | 51, -0.18 | 34, -0.05 |
| 17.8 | B | 48, -0.18 | 1, 0.00 |
| 18.6 | B | 48, -0.19 | 39, -0.07 |
| 18.8 | A | 46, -0.18 | 0, 0.00 |
| 31.8 | A | 52, -0.35 | 2, -0.01 |
| 33.4 | B | 79, -0.55 | 16, -0.05 |
| 36.5 | B | 62, -0.48 | 5, -0.02 |
| 37.1 | B | 50, -0.39 | 31, -0.10 |
| 37.7 | A | 45, -0.36 | 0, 0.00 |
| 42.9 | B | 69, -0.62 | 14, -0.06 |
| 44.3 | A | 37, -0.34 | 1, 0.00 |
| 47.2 | B | 57, -0.58 | 5, -0.02 |
| 49.0 | B | 46, -0.47 | 1, 0.00 |
| 51.4 | A | 43, -0.47 | 0, 0.00 |
| 52.9 | B | 85, -0.94 | 1, -0.01 |
| 54.0 | B | 91, -1.00 | 1, -0.01 |
| 59.8 | A | 75, -0.94 | 23, -0.13 |
| 66.1 | A | 97, -1.33 | 2, -0.01 |
| 68.2 | B | 15, -0.22 | 0, 0.00 |
| 68.2 | A | 14, -0.20 | 0, 0.00 |
| 73.6 | B | 67, -1.03 | 33, -0.22 |
| 77.3 | A | 72, -1.16 | 27, -0.18 |
| 82.4 | A | 80, -1.39 | 0, 0.00 |
| 83.0 | B | 81, -1.43 | 1, -0.01 |
| 84.0 | B | 88, -1.52 | 5, -0.04 |
| 84.1 | A | 39, -0.74 | 0, 0.00 |
| 85.0 | B | 79, -1.52 | 5, -0.04 |
| 85.9 | A | 94, -1.63 | 0, 0.00 |
| 86.0 | B | 50, -0.78 | 1, 0.00 |
| 87.5 | A | 99, -1.79 | 0, 0.00 |
| 89.3 | B | 52, -0.96 | 47, -0.37 |
| 91.4 | A | 92, -1.77 | 0, 0.00 |
| 91.6 | B | 96, -1.83 | 1, -0.01 |
| 95.7 | A | 68, -1.35 | 0, 0.00 |
| 97.8 | B | 54, -1.22 | 0, 0.00 |
| 97.9 | A | 55, -1.13 | 0, 0.00 |
| 98.5 | B | 74, -1.48* | 0, 0.00 |
| 98.9 | B | 88, -1.74 | 3, -0.03 |
| 100.1 | A | 95, -1.97 | 3, -0.03 |
| 101.3 | A | 95, -1.99 | 0, 0.00 |
| 102.6 | B | 84, -1.78 | 13, -0.11 |
| 107.9 | A | 87, -1.96 | 0, 0.00 |
| 109.0 | A | 90, -2.03 | 0, 0.00 |
| 110.1 | B | 88, -2.02 | 1, -0.01 |
| 114.1 | B | 90, -2.12 | 1, -0.01 |
| 117.1 | B | 80, -1.94 | 1, -0.01 |
| 117.8 | A | 81, -1.99 | 0, 0.00 |
| 118.1 | A | 81, -2.00 | 0, 0.00 |
| 118.1 | B | 80, -1.95 | 1, -0.01 |
| 119.8 | A | 96, -2.37 | 2, -0.02 |
| 122.5 | B | 92, -2.36 | 6, -0.07 |
| 125.1 | A | 97, -2.52 | 0, 0.00 |
| 126.2 | B | 75, -1.94 | 24, -0.26 |
| 131.3 | A | 20, -0.55 | 0, 0.00 |
| 131.3 | B | 19, -0.55 | 0, 0.00 |
| 131.5 | A | 19, -0.53 | 0, 0.00 |
| 131.5 | B | 20, -0.63 | 0, 0.00 |
| 133.7 | B | 90, -2.47 | 4, -0.05 |
| 135.5 | B | 70, -2.12 | 1, -0.01 |
| 136.4 | A | 92, -2.61 | 6, -0.08 |
| 137.9 | B | 70, -1.77 | 2, -0.03 |
| 138.1 | A | 42, -1.18 | 0, 0.00 |
| 142.3 | A | 93, -2.76 | 0, 0.00 |
| 144.5 | A | 90, -2.70 | 3, -0.04 |
| 146.5 | B | 84, -2.54 | 0, 0.00 |
| 146.8 | A | 77, -2.33 | 22, -0.28 |
| 177.7 | B | 100, -3.67 | 0, 0.00 |
| 178.6 | B | 100, -3.69 | 0, 0.00 |
| 178.7 | A | 100, -3.69 | 0, 0.00 |
| 179.1 | A | 99, -3.67 | 1, -0.02 |
| 181.3 | A | 99, -3.73 | 0, -0.01 |
| 184.3 | B | 99, -3.79 | 0, 0.00 |
| 185.6 | A | 88, -3.40 | 10, -0.17 |
| 189.4 | A | 87, -3.40 | 9, -0.15 |
| 190.6 | B | 95, -3.74 | 0, 0.00 |
| 211.2 | B | 96, -4.22 | 0, -0.01 |
| 212.0 | A | 97, -4.27 | 0, 0.00 |
| 214.6 | B | 96, -4.27 | 0, 0.00 |
| 216.3 | A | 97, -4.37 | 0, 0.00 |
| 222.7 | B | 90, -4.22 | 7, -0.16 |
| 222.8 | A | 97, -4.50 | 0, 0.00 |
| 227.4 | B | 86, -4.18 | 13, -0.28 |
| 229.4 | B | 84, -3.81 | 12, -0.22 |
| 230.2 | A | 97, -4.65 | 0, 0.00 |
| 234.1 | A | 77, -3.71 | 0, 0.00 |
| 234.2 | B | 78, -3.77 | 1, -0.03 |
| 234.6 | A | 82, -3.98 | 0, 0.00 |
| 235.9 | B | 81, -3.95 | 0, 0.00 |
| 237.2 | A | 78, -3.82 | 0, 0.00 |
| 237.9 | B | 79, -3.88 | 1, -0.03 |
| 244.0 | B | 72, -3.65 | 25, -0.54 |
| 250.0 | A | 98, -5.07 | 1, -0.02 |
| 252.4 | A | 96, -5.05 | 1, -0.02 |
| 253.0 | A | 87, -4.54 | 0, 0.00 |
| 253.2 | B | 86, -4.52 | 0, 0.00 |
| 254.6 | A | 74, -3.88 | 0, 0.00 |
| 256.5 | A | 78, -4.11 | 0, 0.00 |
| 256.7 | B | 76, -4.03 | 0, -0.01 |
| 261.9 | B | 75, -4.12 | 1, -0.02 |
| 262.6 | A | 75, -4.05 | 0, 0.00 |
| 267.1 | B | 78, -4.41 | 0, 0.00 |
| 268.5 | B | 99, -5.41 | 0, 0.00 |
| 271.0 | A | 99, -5.58 | 0, 0.00 |
| 273.2 | A | 98, -5.58 | 0, 0.00 |
| 273.6 | A | 98, -5.55 | 0, 0.00 |
| 273.7 | B | 100, -5.66 | 0, 0.00 |
| 274.0 | B | 100, -5.66 | 0, 0.00 |
| 274.1 | A | 99, -5.57 | 0, 0.00 |
| 276.5 | B | 90, -5.07 | 0, 0.00 |
| 282.8 | A | 71, -4.13 | 0, 0.00 |
| 282.9 | B | 62, -3.62 | 1, -0.02 |
| 286.7 | B | 80, -4.76 | 0, 0.00 |
| 286.9 | A | 82, -4.84 | 0, 0.00 |
| 288.3 | B | 78, -4.76* | 0, 0.00 |
| 288.5 | B | 79, -4.59* | 0, 0.00 |
| 288.6 | A | 82, -4.89 | 0, 0.00 |
| 290.7 | B | 72, -4.30 | 0, 0.00 |
| 290.8 | A | 77, -4.62 | 0, 0.00 |
| 303.2 | A | 59, -3.72 | 0, 0.00 |
| 337.7 | B | 76, -5.32 | 24, -0.71 |
| 352.0 | A | 81, -5.88 | 19, -0.59 |
| 352.1 | B | 72, -5.21 | 27, -0.84 |
| 355.3 | A | 81, -5.95 | 19, -0.59 |

For a small change of mass, or a mode that the element dominates, and unless the mode mixes with a near one of its own symmetry, a shift is close to ω[√(1 − s(1 − m/m′)) − 1], where m and m′ are the two masses and s is the element's share of the kinetic energy. That is exact for a diatomic molecule, and for any mode to first order in the change of mass. For the mode at 355 cm⁻¹ (A) with ³⁷Cl that is 355.3 × [√(1 − 0.811 × 0.0410) − 1] = -5.96 cm⁻¹, against -5.95 from the whole matrix. The shifts are harmonic, and leave out the change of volume and the disorder of a mixture of isotopes.

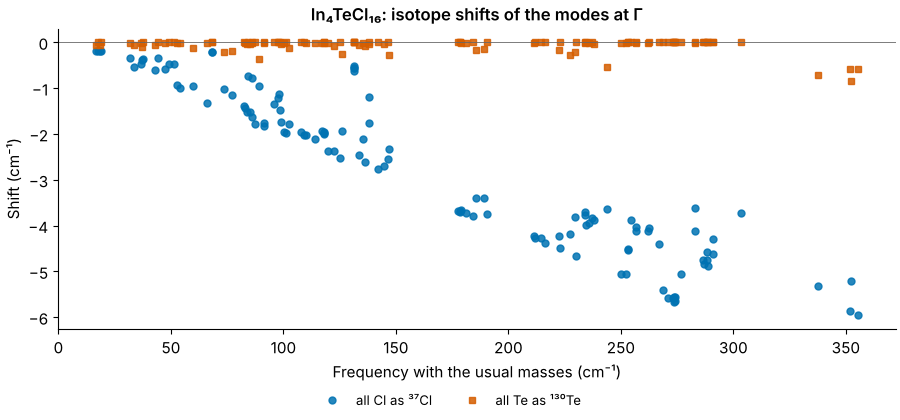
How far each real mode at Γ of polymorph S8 of In4TeCl16 moves when all atoms of one element are given another isotope's mass.
